# The search for the structures of K8MnZn2Co2Cu2PtF24

The nominal charges in K8MnZn2Co2Cu2PtF24 are K +1, Mn +2, Zn +2, Co +2, Cu +2, Pt +2 and F -1. A search relaxed 31258 starts, in cells of up to 40 atoms, and found 2399 distinct states, numbered from the lowest. These energies come from a learned interatomic potential, not from DFT, and are for static structures at zero pressure. They are in meV per atom above the lowest state. A structure is given by its space group, its conventional cell in Å and degrees, and one atom of each site, with its Wyckoff position and fractional coordinates. Wave vectors and meshes refer to the primitive cell that was calculated, which isn't always the one printed. An atom's neighbours are those within 1.2 times the distance of its nearest, with each distance scaled by the two atoms' covalent radii, and any within the sum of those radii.

## The course of the search

Of the states, 358 lie within 5 meV/atom of the lowest, 731 within 10, 1625 within 25, 1774 within 50 and 2380 within 100. After the first search, 3 more lineages each began from starts of their own, and then all were merged. Before the merger the first search ended at 0.0 meV/atom, and the others at 0.0, 0.0 and 0.0. No start reached the lowest state directly: it came from changing or reordering another. Within 50 meV/atom of it, starts reached 1765 states, 1028 of them only once and 246 twice. By the Chao1 estimate about 2137 more in that range were missed.

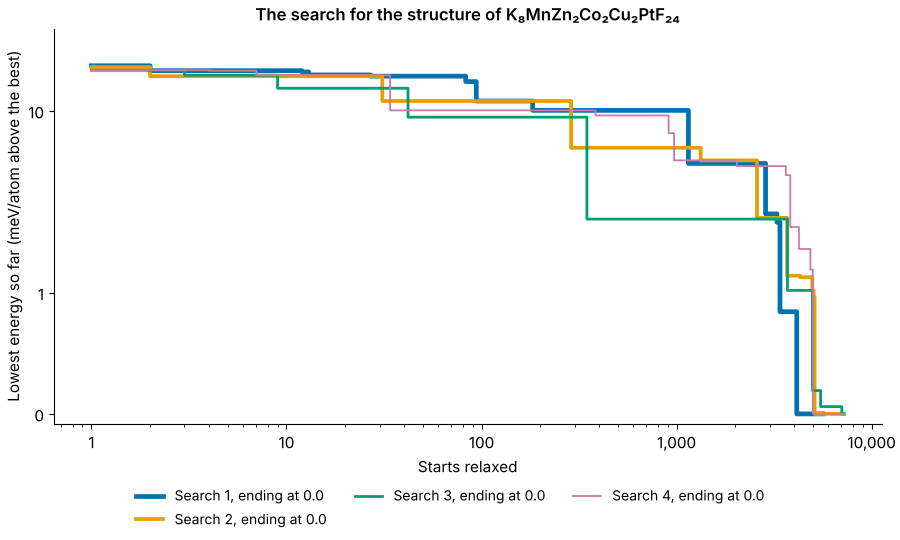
The lowest energy against the number of starts in 4 independent searches, which ended at 0.0, 0.0, 0.0 and 0.0 meV/atom above the lowest state. They were then merged, and 3,960 more starts, not shown, found nothing lower. The energy axis is linear up to 1 meV/atom and logarithmic above.

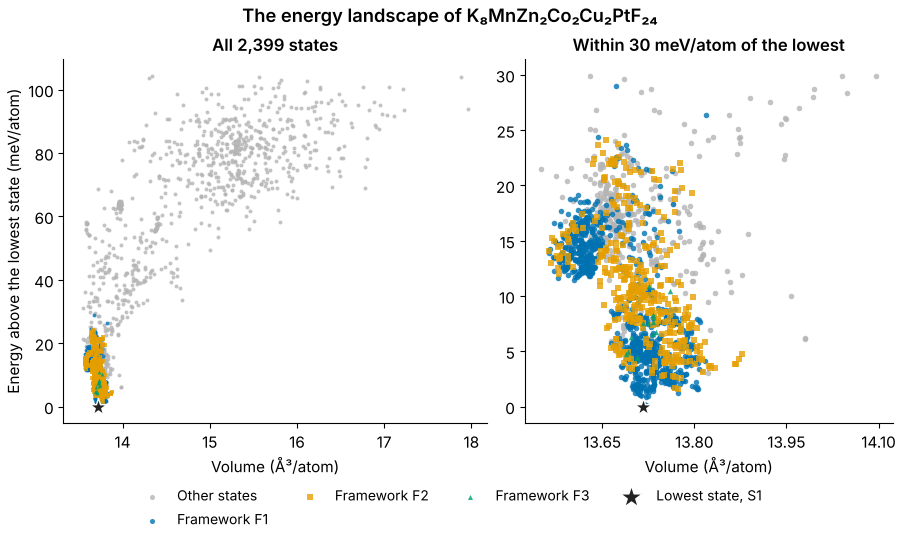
The energy and volume of the 2,399 states that the search relaxed fully, of which 1,650 lie within 30 meV/atom of the lowest. The lowest, S1, has space group P1 and 13.72 Å³/atom. Only the lower starts were followed to the end, so high states are under-counted. A framework's colour marks any state that loosely matches its geometry, in a cell of any size.

## The low-lying structures

S1, with 40 atoms in the cell that was calculated:
P1; a 5.814, b 9.913, c 10.089, α 101.2, β 105.5, γ 90.5
K 0.686 0.164 0.669
K 0.063 0.287 0.433
K 0.947 0.902 0.182
K 0.276 0.039 0.911
K 0.155 0.669 0.670
K 0.594 0.786 0.432
K 0.473 0.412 0.191
K 0.802 0.551 0.920
Mn 0.874 0.226 0.051
Zn 0.126 0.976 0.542
Zn 0.500 0.101 0.301
Co 0.249 0.352 0.802
Co 0.623 0.476 0.559
Cu 0.708 0.862 0.787
Cu 0.041 0.591 0.315
Pt 0.375 0.726 0.052
F 0.439 0.912 0.656
F 0.076 0.783 0.424
F 0.063 0.288 0.922
F 0.206 0.164 0.674
F 0.817 0.044 0.425
F 0.441 0.418 0.685
F 0.797 0.639 0.180
F 0.265 0.550 0.914
F 0.309 0.035 0.417
F 0.483 0.903 0.189
F 0.955 0.814 0.921
F 0.685 0.163 0.181
F 0.933 0.407 0.676
F 0.545 0.287 0.428
F 0.455 0.802 0.901
F 0.675 0.670 0.679
F 0.309 0.540 0.446
F 0.945 0.920 0.664
F 0.189 0.137 0.163
F 0.750 0.050 0.898
F 0.802 0.533 0.437
F 0.999 0.401 0.204
F 0.561 0.315 0.940
F 0.296 0.650 0.202
K has 9 to 12 F at 2.57–3.12 Å (uncounted ones from 3.10); Mn has 6 F at 2.07–2.17 Å; Zn has 6 F at 1.97–2.08 Å; Co has 6 F at 1.97–2.08 Å; Cu has 4 F at 1.83–1.99 Å; Pt has 4 F at 1.97–1.99 Å.
Volume 13.72 Å³/atom. Energy 0.0 meV/atom.
By those neighbours, the K polyhedra share corners, edges and faces with one another and form a three-dimensional network; no two Mn share an anion; the Zn polyhedra share corners with one another and form chains; the Co polyhedra share corners with one another and form chains; no two Cu share an anion; no two Pt share an anion. All the bonds between cations and anions together form a three-dimensional network.

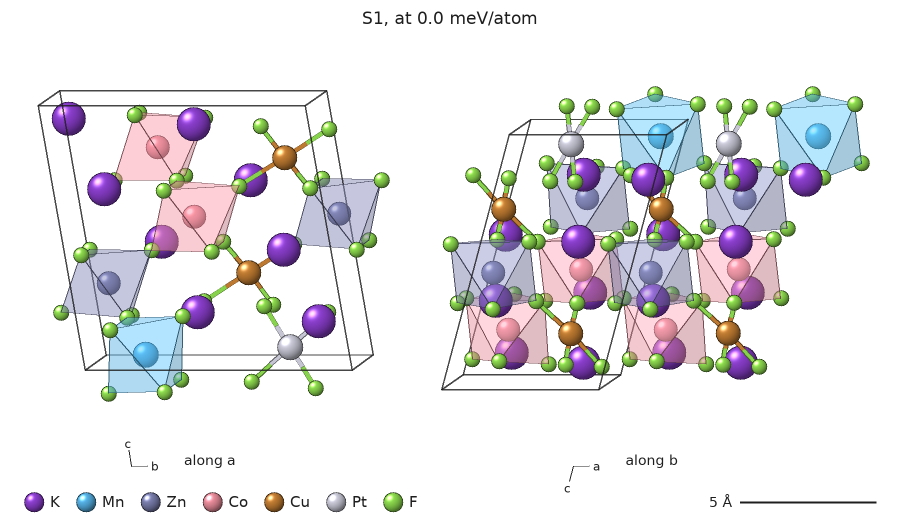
S1, at 0.0 meV/atom, seen along a (left) and along b (right), with its conventional cell outlined. Polyhedra are drawn round Mn, Zn and Co, and the bonds of K are left out.

S2, with 40 atoms in the cell that was calculated:
P1; a 5.814, b 9.914, c 10.090, α 101.2, β 105.5, γ 90.5
K 0.018 0.508 0.482
K 0.579 0.391 0.720
K 0.700 0.762 0.960
K 0.371 0.625 0.231
K 0.488 0.011 0.483
K 0.110 0.888 0.719
K 0.227 0.274 0.969
K 0.897 0.135 0.240
Mn 0.299 0.950 0.100
Zn 0.550 0.700 0.593
Zn 0.673 0.074 0.851
Co 0.925 0.823 0.350
Co 0.047 0.199 0.609
Cu 0.465 0.315 0.365
Cu 0.132 0.585 0.837
Pt 0.799 0.449 0.101
F 0.721 0.373 0.252
F 0.733 0.264 0.496
F 0.227 0.257 0.487
F 0.221 0.363 0.230
F 0.499 0.507 0.473
F 0.098 0.393 0.728
F 0.369 0.643 0.714
F 0.379 0.537 0.970
F 0.879 0.525 0.951
F 0.863 0.636 0.706
F 0.174 0.774 0.947
F 0.908 0.625 0.239
F 0.110 0.886 0.230
F 0.241 0.768 0.475
F 0.733 0.759 0.468
F 0.613 0.861 0.212
F 0.969 0.011 0.477
F 0.629 0.888 0.724
F 0.864 0.141 0.735
F 0.985 0.038 0.989
F 0.488 0.012 0.971
F 0.358 0.132 0.726
F 0.691 0.272 0.963
F 0.423 0.125 0.254
K has 9 to 12 F at 2.57–3.12 Å (uncounted ones from 3.10); Mn has 6 F at 2.07–2.16 Å; Zn has 6 F at 1.96–2.08 Å; Co has 6 F at 1.98–2.08 Å; Cu has 4 F at 1.83–1.99 Å; Pt has 4 F at 1.97–1.99 Å.
Volume 13.72 Å³/atom. Energy +0.1 meV/atom.
By those neighbours, the K polyhedra share corners, edges and faces with one another and form a three-dimensional network; no two Mn share an anion; the Zn polyhedra share corners with one another and form isolated groups; the Co polyhedra share corners with one another and form isolated groups; no two Cu share an anion; no two Pt share an anion. All the bonds between cations and anions together form a three-dimensional network.

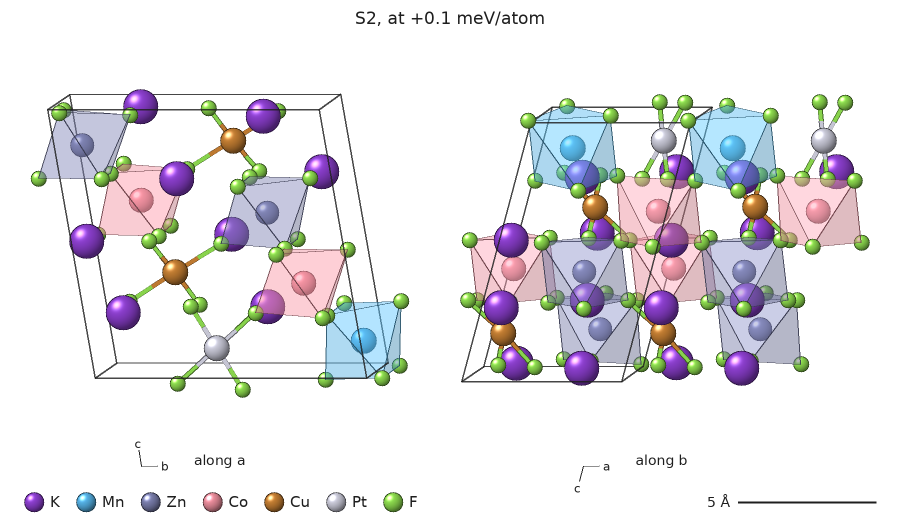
S2, at +0.1 meV/atom, seen along a (left) and along b (right), with its conventional cell outlined. Polyhedra are drawn round Mn, Zn and Co, and the bonds of K are left out.

S3, with 40 atoms in the cell that was calculated:
P-1; a 5.815, b 9.917, c 10.085, α 101.1, β 105.5, γ 90.5
K 2i 0.312 0.938 0.618
K 2i 0.572 0.676 0.131
K 2i 0.902 0.813 0.861
K 2i 0.780 0.441 0.619
Mn 1d 0.500 0.000 0.000
Zn 2i 0.874 0.125 0.750
Co 2i 0.752 0.750 0.492
Cu 2i 0.333 0.635 0.736
Pt 1c 0.000 0.500 0.000
F 2i 0.066 0.687 0.605
F 2i 0.701 0.556 0.373
F 2i 0.689 0.062 0.870
F 2i 0.829 0.940 0.622
F 2i 0.440 0.817 0.374
F 2i 0.065 0.192 0.635
F 2i 0.422 0.414 0.129
F 2i 0.894 0.322 0.865
F 2i 0.077 0.575 0.848
F 2i 0.573 0.693 0.615
F 2i 0.814 0.912 0.112
F 2i 0.375 0.824 0.848
K has 9 to 12 F at 2.57–3.11 Å (uncounted ones from 3.10); Mn has 6 F at 2.07–2.16 Å; Zn has 6 F at 1.99–2.08 Å; Co has 6 F at 1.97–2.08 Å; Cu has 4 F at 1.83–1.98 Å; Pt has 4 F at 1.97–1.99 Å.
Volume 13.72 Å³/atom. Energy +0.2 meV/atom.
By those neighbours, the K polyhedra share corners, edges and faces with one another and form a three-dimensional network; no two Mn share an anion; no two Zn share an anion; no two Co share an anion; no two Cu share an anion; no two Pt share an anion. All the bonds between cations and anions together form a three-dimensional network.

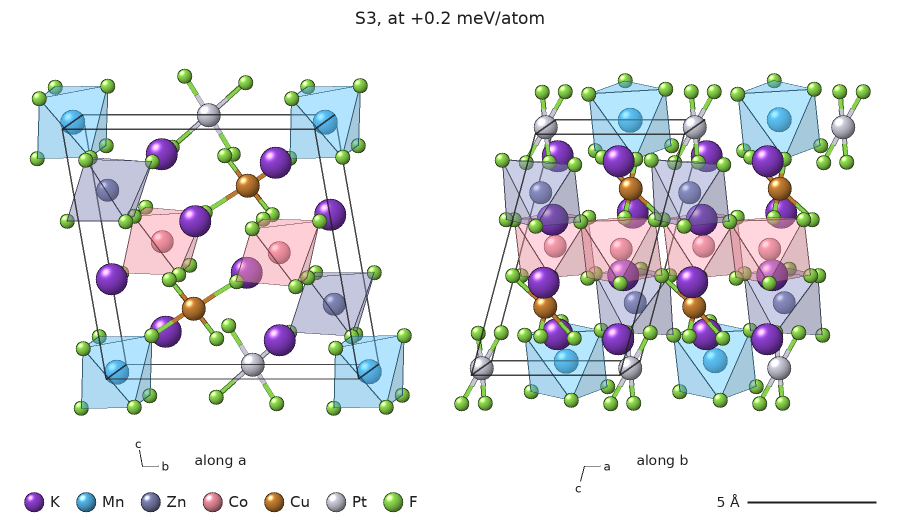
S3, at +0.2 meV/atom, seen along a (left) and along b (right), with its conventional cell outlined. Polyhedra are drawn round Mn, Zn and Co, and the bonds of K are left out.

S4, with 40 atoms in the cell that was calculated:
P1; a 5.816, b 9.907, c 10.091, α 101.2, β 105.4, γ 90.4
K 0.495 0.173 0.028
K 0.289 0.406 0.542
K 0.935 0.289 0.791
K 0.616 0.544 0.270
K 0.026 0.669 0.028
K 0.814 0.918 0.551
K 0.404 0.793 0.792
K 0.141 0.056 0.279
Mn 0.215 0.731 0.410
Zn 0.466 0.481 0.902
Zn 0.964 0.981 0.918
Co 0.589 0.857 0.160
Co 0.841 0.605 0.660
Cu 0.048 0.366 0.146
Cu 0.381 0.096 0.674
Pt 0.715 0.231 0.410
F 0.649 0.539 0.776
F 0.089 0.556 0.257
F 0.794 0.306 0.259
F 0.414 0.288 0.783
F 0.286 0.425 0.024
F 0.827 0.407 0.547
F 0.294 0.319 0.280
F 0.651 0.045 0.805
F 0.528 0.642 0.521
F 0.780 0.417 0.015
F 0.027 0.669 0.540
F 0.547 0.669 0.033
F 0.145 0.037 0.797
F 0.602 0.055 0.272
F 0.403 0.793 0.280
F 0.883 0.793 0.787
F 0.780 0.924 0.044
F 0.341 0.906 0.563
F 0.901 0.820 0.299
F 0.157 0.550 0.785
F 0.135 0.143 0.540
F 0.272 0.912 0.035
F 0.635 0.156 0.561
F 0.016 0.174 0.037
K has 9 to 12 F at 2.58–3.12 Å (uncounted ones from 3.12); Mn has 6 F at 2.07–2.17 Å; Zn has 6 F at 1.96–2.07 Å; Co has 6 F at 2.00–2.08 Å; Cu has 4 F at 1.83–1.99 Å; Pt has 4 F at 1.97–1.99 Å.
Volume 13.72 Å³/atom. Energy +0.2 meV/atom.
By those neighbours, the K polyhedra share corners, edges and faces with one another and form a three-dimensional network; no two Mn share an anion; no two Zn share an anion; no two Co share an anion; no two Cu share an anion; no two Pt share an anion. All the bonds between cations and anions together form a three-dimensional network.

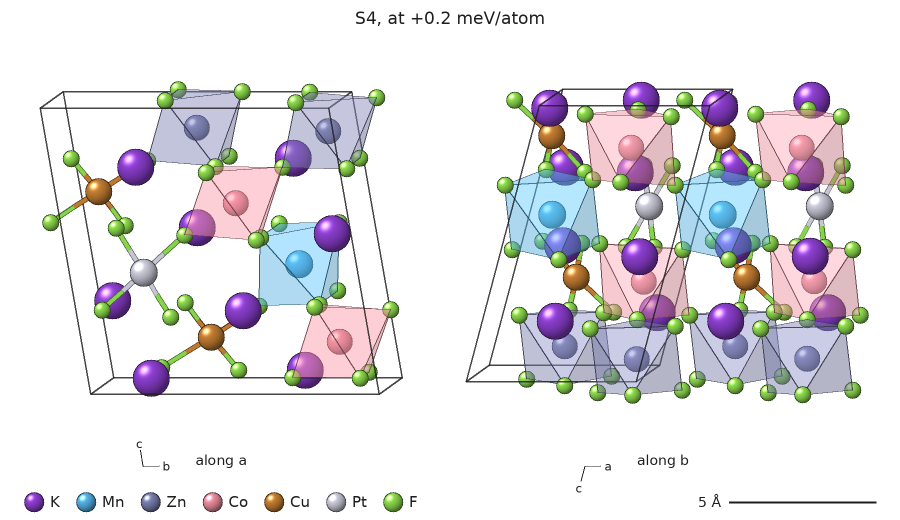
S4, at +0.2 meV/atom, seen along a (left) and along b (right), with its conventional cell outlined. Polyhedra are drawn round Mn, Zn and Co, and the bonds of K are left out.

S5, with 40 atoms in the cell that was calculated:
P1; a 5.809, b 9.945, c 10.050, α 100.9, β 105.3, γ 90.5
K 0.492 0.174 0.025
K 0.282 0.412 0.534
K 0.935 0.295 0.791
K 0.616 0.544 0.272
K 0.028 0.668 0.027
K 0.809 0.914 0.545
K 0.399 0.790 0.783
K 0.144 0.052 0.279
Mn 0.589 0.854 0.159
Zn 0.840 0.608 0.657
Zn 0.465 0.480 0.898
Co 0.214 0.729 0.410
Co 0.961 0.983 0.912
Cu 0.048 0.367 0.145
Cu 0.380 0.096 0.669
Pt 0.716 0.232 0.411
F 0.648 0.539 0.772
F 0.104 0.553 0.267
F 0.788 0.306 0.256
F 0.424 0.287 0.785
F 0.286 0.426 0.023
F 0.813 0.414 0.540
F 0.291 0.308 0.273
F 0.638 0.036 0.799
F 0.527 0.650 0.522
F 0.783 0.426 0.019
F 0.031 0.669 0.537
F 0.536 0.668 0.023
F 0.136 0.041 0.787
F 0.618 0.052 0.283
F 0.392 0.787 0.281
F 0.892 0.791 0.785
F 0.791 0.923 0.042
F 0.323 0.906 0.551
F 0.908 0.810 0.300
F 0.153 0.545 0.779
F 0.147 0.154 0.535
F 0.273 0.921 0.032
F 0.647 0.156 0.566
F 0.002 0.178 0.028
K has 9 to 12 F at 2.57–3.10 Å (uncounted ones from 3.11); Mn has 6 F at 2.06–2.13 Å; Zn has 6 F at 1.97–2.08 Å; Co has 6 F at 1.97–2.11 Å; Cu has 4 F at 1.82–2.01 Å; Pt has 4 F at 1.97–1.99 Å.
Volume 13.72 Å³/atom. Energy +0.8 meV/atom.
By those neighbours, the K polyhedra share corners, edges and faces with one another and form a three-dimensional network; no two Mn share an anion; the Zn polyhedra share corners with one another and form chains; no two Co share an anion; no two Cu share an anion; no two Pt share an anion. All the bonds between cations and anions together form a three-dimensional network.

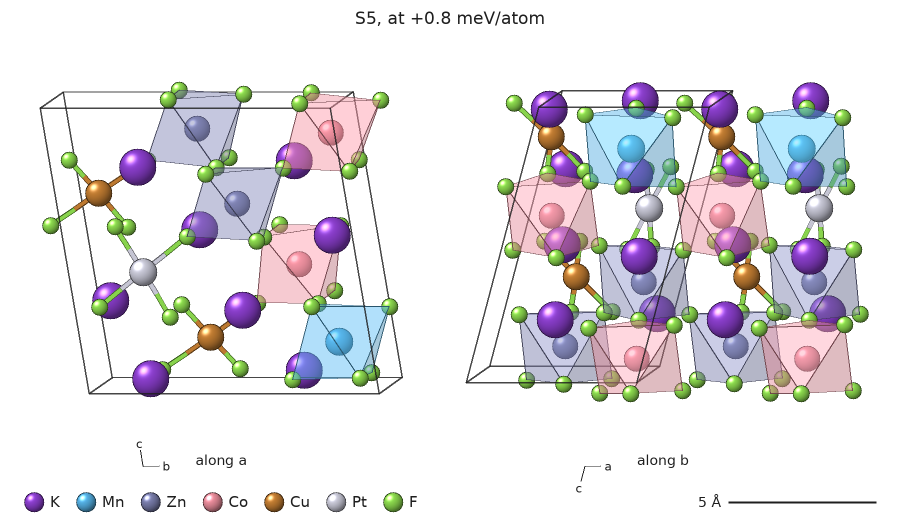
S5, at +0.8 meV/atom, seen along a (left) and along b (right), with its conventional cell outlined. Polyhedra are drawn round Mn, Zn and Co, and the bonds of K are left out.

S6, with 40 atoms in the cell that was calculated:
P1; a 5.809, b 9.946, c 10.056, α 100.9, β 105.4, γ 90.6
K 0.907 0.836 0.402
K 0.030 0.213 0.646
K 0.590 0.094 0.881
K 0.712 0.466 0.129
K 0.378 0.332 0.391
K 0.496 0.712 0.640
K 0.123 0.589 0.883
K 0.241 0.974 0.134
Mn 0.686 0.776 0.015
Zn 0.059 0.904 0.769
Zn 0.936 0.529 0.513
Co 0.561 0.401 0.754
Co 0.310 0.650 0.266
Cu 0.144 0.288 0.001
Cu 0.476 0.016 0.525
Pt 0.812 0.154 0.266
F 0.386 0.232 0.131
F 0.987 0.713 0.639
F 0.099 0.097 0.886
F 0.368 0.840 0.888
F 0.491 0.711 0.139
F 0.740 0.076 0.418
F 0.248 0.467 0.635
F 0.714 0.976 0.134
F 0.909 0.334 0.398
F 0.239 0.071 0.391
F 0.234 0.962 0.646
F 0.382 0.344 0.879
F 0.006 0.733 0.156
F 0.518 0.208 0.638
F 0.631 0.588 0.881
F 0.880 0.345 0.873
F 0.885 0.229 0.113
F 0.125 0.589 0.392
F 0.737 0.958 0.655
F 0.198 0.476 0.120
F 0.421 0.826 0.409
F 0.622 0.570 0.377
F 0.744 0.462 0.628
F 0.887 0.842 0.896
K has 9 to 12 F at 2.56–3.10 Å (uncounted ones from 3.10); Mn has 6 F at 2.06–2.13 Å; Zn has 6 F at 1.96–2.08 Å; Co has 6 F at 1.98–2.11 Å; Cu has 4 F at 1.82–2.01 Å; Pt has 4 F at 1.97–1.99 Å.
Volume 13.72 Å³/atom. Energy +1.0 meV/atom.
By those neighbours, the K polyhedra share corners, edges and faces with one another and form a three-dimensional network; no two Mn share an anion; the Zn polyhedra share corners with one another and form isolated groups; no two Co share an anion; no two Cu share an anion; no two Pt share an anion. All the bonds between cations and anions together form a three-dimensional network.

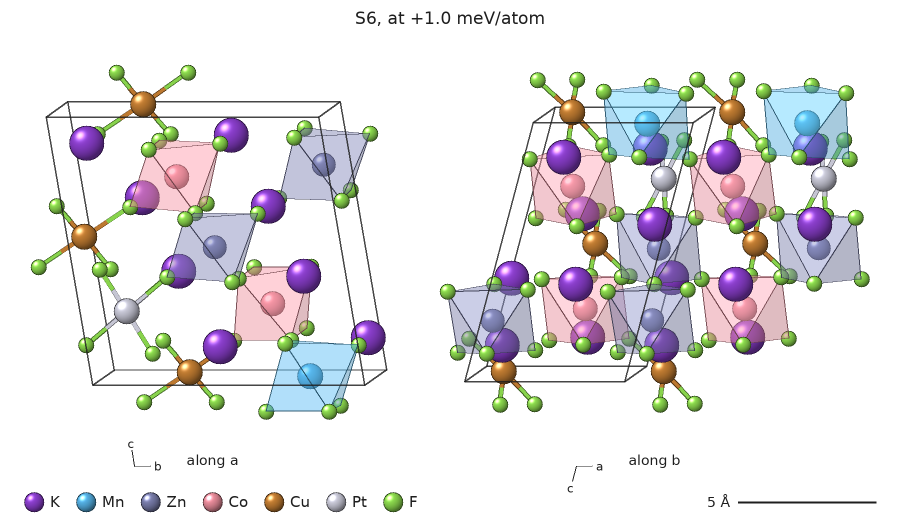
S6, at +1.0 meV/atom, seen along a (left) and along b (right), with its conventional cell outlined. Polyhedra are drawn round Mn, Zn and Co, and the bonds of K are left out.

S7, with 40 atoms in the cell that was calculated:
P1; a 5.813, b 9.937, c 10.039, α 101.0, β 105.1, γ 90.3
K 0.907 0.837 0.402
K 0.043 0.215 0.648
K 0.589 0.089 0.882
K 0.724 0.460 0.133
K 0.384 0.333 0.386
K 0.498 0.710 0.637
K 0.132 0.588 0.887
K 0.246 0.968 0.143
Mn 0.689 0.773 0.016
Zn 0.062 0.902 0.771
Zn 0.944 0.528 0.515
Co 0.570 0.399 0.755
Co 0.315 0.648 0.267
Cu 0.149 0.284 0.002
Cu 0.482 0.016 0.527
Pt 0.817 0.152 0.268
F 0.388 0.216 0.124
F 0.994 0.707 0.651
F 0.097 0.100 0.875
F 0.371 0.844 0.895
F 0.490 0.698 0.133
F 0.747 0.085 0.427
F 0.254 0.459 0.632
F 0.724 0.964 0.154
F 0.909 0.341 0.381
F 0.246 0.082 0.402
F 0.239 0.952 0.644
F 0.391 0.350 0.885
F 0.007 0.722 0.153
F 0.531 0.202 0.652
F 0.635 0.591 0.872
F 0.890 0.353 0.881
F 0.888 0.216 0.107
F 0.136 0.597 0.400
F 0.740 0.948 0.650
F 0.211 0.465 0.135
F 0.420 0.832 0.398
F 0.630 0.576 0.383
F 0.750 0.450 0.623
F 0.891 0.852 0.904
K has 9 to 12 F at 2.54–3.13 Å (uncounted ones from 3.09); Mn has 6 F at 2.06–2.13 Å; Zn has 6 F at 1.96–2.08 Å; Co has 6 F at 1.98–2.11 Å; Cu has 4 F at 1.82–2.00 Å; Pt has 4 F at 1.97–1.99 Å.
Volume 13.71 Å³/atom. Energy +1.0 meV/atom.
By those neighbours, the K polyhedra share corners, edges and faces with one another and form a three-dimensional network; no two Mn share an anion; the Zn polyhedra share corners with one another and form isolated groups; no two Co share an anion; no two Cu share an anion; no two Pt share an anion. All the bonds between cations and anions together form a three-dimensional network.

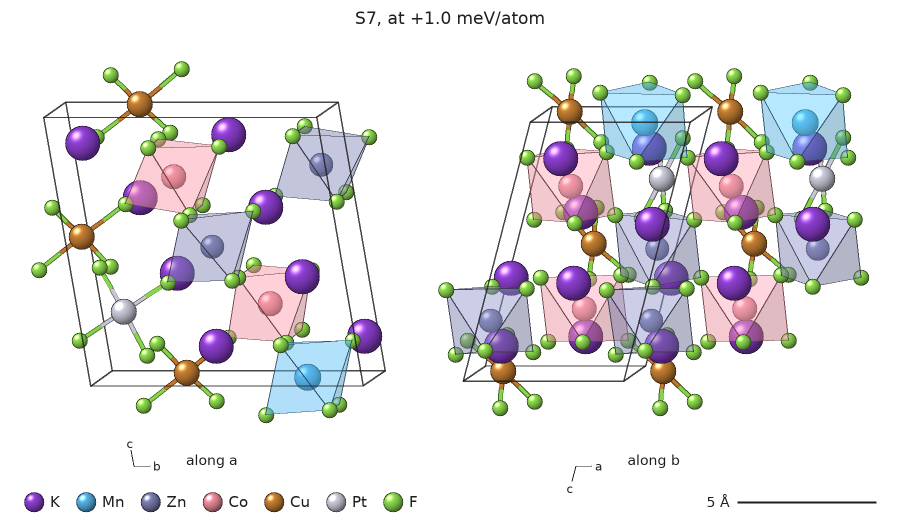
S7, at +1.0 meV/atom, seen along a (left) and along b (right), with its conventional cell outlined. Polyhedra are drawn round Mn, Zn and Co, and the bonds of K are left out.

S8, with 40 atoms in the cell that was calculated:
P1; a 5.805, b 9.935, c 9.990, α 107.8, β 90.9, γ 90.8
K 0.376 0.035 0.486
K 0.902 0.273 0.723
K 0.370 0.285 0.236
K 0.896 0.532 0.476
K 0.428 0.520 0.965
K 0.896 0.791 0.232
K 0.422 0.770 0.714
K 0.902 0.014 0.967
Mn 0.899 0.403 0.100
Zn 0.399 0.403 0.600
Zn 0.399 0.654 0.351
Co 0.399 0.150 0.849
Co 0.899 0.902 0.599
Cu 0.934 0.639 0.836
Cu 0.864 0.167 0.363
Pt 0.399 0.902 0.100
F 0.427 0.012 0.965
F 0.148 0.026 0.727
F 0.151 0.780 0.476
F 0.854 0.300 0.250
F 0.647 0.272 0.972
F 0.646 0.025 0.723
F 0.386 0.280 0.731
F 0.166 0.280 0.477
F 0.033 0.047 0.227
F 0.943 0.505 0.950
F 0.632 0.526 0.722
F 0.662 0.282 0.494
F 0.412 0.526 0.469
F 0.153 0.533 0.229
F 0.155 0.259 0.986
F 0.912 0.772 0.719
F 0.649 0.779 0.472
F 0.643 0.547 0.214
F 0.372 0.792 0.236
F 0.251 0.750 0.946
F 0.136 0.523 0.705
F 0.886 0.033 0.481
F 0.547 0.055 0.254
F 0.765 0.759 0.972
K has 9 to 12 F at 2.57–3.08 Å (uncounted ones from 3.08); Mn has 6 F at 2.07–2.16 Å; Zn has 6 F at 1.95–2.08 Å; Co has 6 F at 2.00–2.09 Å; Cu has 5 F at 1.82–2.17 Å (uncounted ones from 2.23); Pt has 4 F at 1.97–1.99 Å.
Volume 13.71 Å³/atom. Energy +1.0 meV/atom.
By those neighbours, the K polyhedra share corners, edges and faces with one another and form a three-dimensional network; no two Mn share an anion; the Zn polyhedra share corners with one another and form isolated groups; the Co polyhedra share corners with one another and form chains; no two Cu share an anion; no two Pt share an anion. All the bonds between cations and anions together form a three-dimensional network.

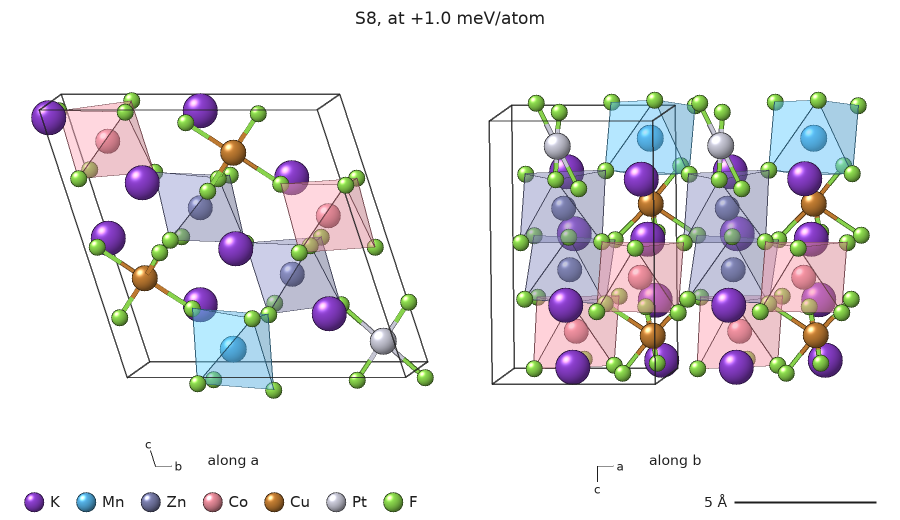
S8, at +1.0 meV/atom, seen along a (left) and along b (right), with its conventional cell outlined. Polyhedra are drawn round Mn, Zn and Co, and the bonds of K are left out.

S9, with 40 atoms in the cell that was calculated:
P1; a 5.810, b 9.944, c 10.033, α 101.0, β 105.1, γ 90.3
K 0.488 0.171 0.026
K 0.281 0.416 0.527
K 0.942 0.297 0.791
K 0.624 0.542 0.276
K 0.032 0.669 0.031
K 0.803 0.916 0.544
K 0.394 0.790 0.779
K 0.147 0.048 0.288
Mn 0.587 0.854 0.159
Zn 0.843 0.609 0.658
Zn 0.214 0.729 0.410
Co 0.469 0.480 0.899
Co 0.959 0.983 0.914
Cu 0.049 0.365 0.145
Cu 0.380 0.098 0.670
Pt 0.716 0.232 0.412
F 0.650 0.532 0.767
F 0.117 0.545 0.281
F 0.787 0.297 0.252
F 0.435 0.283 0.797
F 0.289 0.432 0.028
F 0.803 0.422 0.524
F 0.287 0.294 0.265
F 0.635 0.026 0.792
F 0.530 0.659 0.528
F 0.789 0.437 0.027
F 0.034 0.677 0.542
F 0.530 0.673 0.014
F 0.136 0.035 0.786
F 0.629 0.044 0.299
F 0.388 0.779 0.277
F 0.897 0.788 0.794
F 0.790 0.932 0.048
F 0.312 0.913 0.539
F 0.904 0.800 0.295
F 0.153 0.539 0.773
F 0.149 0.167 0.546
F 0.272 0.927 0.039
F 0.648 0.164 0.571
F 0.990 0.182 0.017
K has 9 to 12 F at 2.54–3.17 Å (uncounted ones from 3.08); Mn has 6 F at 2.05–2.13 Å; Zn has 6 F at 1.99–2.11 Å; Co has 6 F at 1.97–2.09 Å; Cu has 4 F at 1.82–2.01 Å; Pt has 4 F at 1.97–1.99 Å.
Volume 13.71 Å³/atom. Energy +1.2 meV/atom.
By those neighbours, the K polyhedra share corners, edges and faces with one another and form a three-dimensional network; no two Mn share an anion; the Zn polyhedra share corners with one another and form chains; no two Co share an anion; no two Cu share an anion; no two Pt share an anion. All the bonds between cations and anions together form a three-dimensional network.

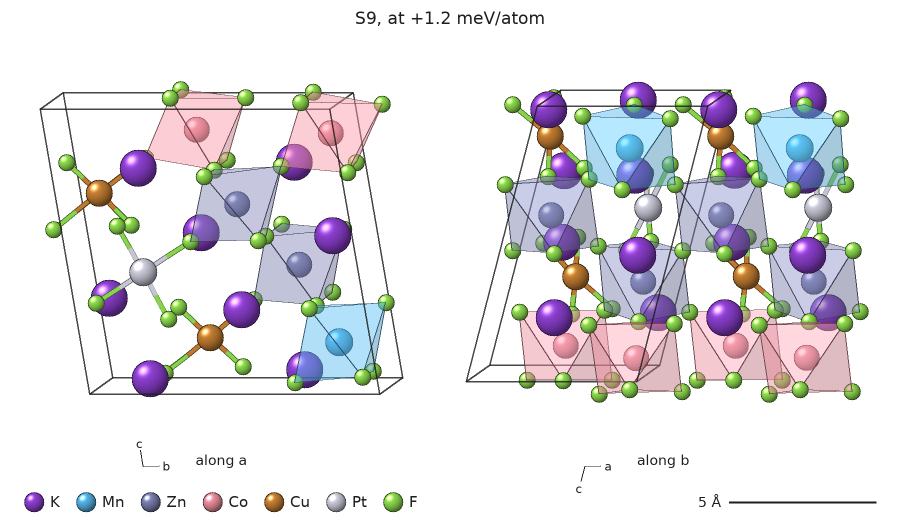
S9, at +1.2 meV/atom, seen along a (left) and along b (right), with its conventional cell outlined. Polyhedra are drawn round Mn, Zn and Co, and the bonds of K are left out.

S10, with 40 atoms in the cell that was calculated:
P-1; a 5.808, b 9.932, c 9.989, α 107.8, β 90.9, γ 90.8
K 2i 0.028 0.619 0.866
K 2i 0.497 0.630 0.376
K 2i 0.023 0.869 0.614
K 2i 0.497 0.888 0.133
Mn 1e 0.500 0.500 0.000
Zn 2i 0.000 0.752 0.251
Co 1g 0.000 0.500 0.500
Co 1f 0.500 0.000 0.500
Cu 2i 0.535 0.736 0.737
Pt 1a 0.000 0.000 0.000
F 2i 0.986 0.376 0.631
F 2i 0.755 0.356 0.886
F 2i 0.750 0.123 0.629
F 2i 0.453 0.397 0.149
F 2i 0.264 0.380 0.395
F 2i 0.148 0.152 0.155
F 2i 0.767 0.376 0.376
F 2i 0.246 0.370 0.870
F 2i 0.971 0.888 0.133
F 2i 0.753 0.877 0.375
F 2i 0.511 0.869 0.618
F 2i 0.367 0.857 0.873
K has 9 to 12 F at 2.57–3.07 Å (uncounted ones from 3.09); Mn has 6 F at 2.07–2.16 Å; Zn has 6 F at 1.98–2.08 Å; Co has 6 F at 1.96–2.09 Å; Cu has 5 F at 1.82–2.17 Å (uncounted ones from 2.22); Pt has 4 F at 1.98–1.99 Å.
Volume 13.71 Å³/atom. Energy +1.2 meV/atom.
By those neighbours, the K polyhedra share corners, edges and faces with one another and form a three-dimensional network; no two Mn share an anion; no two Zn share an anion; no two Co share an anion; no two Cu share an anion; no two Pt share an anion. All the bonds between cations and anions together form a three-dimensional network.

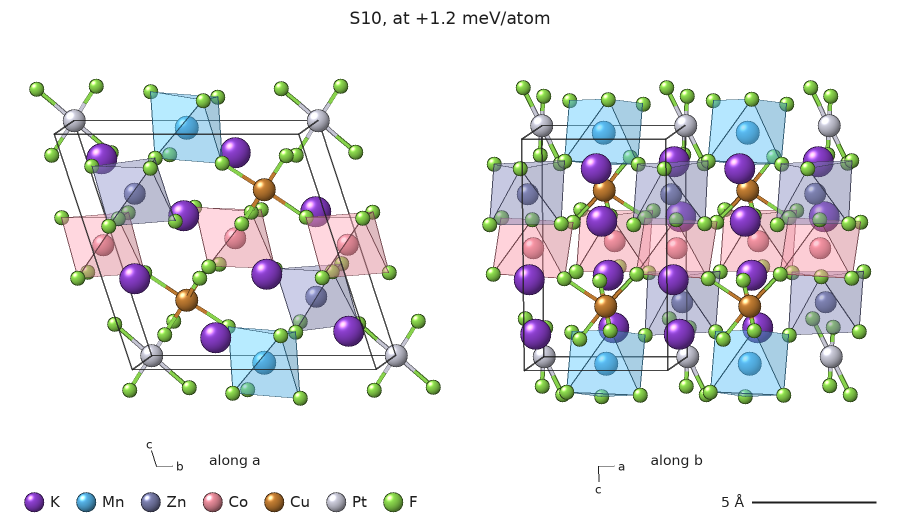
S10, at +1.2 meV/atom, seen along a (left) and along b (right), with its conventional cell outlined. Polyhedra are drawn round Mn, Zn and Co, and the bonds of K are left out.

S11, with 40 atoms in the cell that was calculated:
P1; a 5.807, b 9.927, c 9.989, α 107.8, β 90.9, γ 90.7
K 0.630 0.521 0.963
K 0.105 0.271 0.722
K 0.625 0.769 0.711
K 0.099 0.531 0.473
K 0.579 0.032 0.484
K 0.098 0.790 0.231
K 0.574 0.281 0.232
K 0.107 0.012 0.964
Mn 0.102 0.402 0.098
Zn 0.102 0.901 0.597
Zn 0.602 0.653 0.349
Co 0.602 0.148 0.847
Co 0.602 0.401 0.597
Cu 0.067 0.165 0.361
Cu 0.137 0.638 0.834
Pt 0.602 0.901 0.098
F 0.635 0.013 0.964
F 0.849 0.273 0.968
F 0.848 0.547 0.212
F 0.111 0.771 0.715
F 0.352 0.023 0.725
F 0.357 0.256 0.983
F 0.586 0.278 0.728
F 0.836 0.524 0.722
F 0.968 0.757 0.970
F 0.093 0.031 0.479
F 0.368 0.278 0.473
F 0.339 0.522 0.702
F 0.618 0.525 0.467
F 0.851 0.779 0.469
F 0.851 0.024 0.721
F 0.053 0.299 0.247
F 0.357 0.530 0.227
F 0.354 0.778 0.473
F 0.570 0.789 0.231
F 0.751 0.052 0.253
F 0.865 0.280 0.493
F 0.151 0.504 0.948
F 0.453 0.750 0.942
F 0.236 0.045 0.224
K has 9 to 12 F at 2.58–3.09 Å (uncounted ones from 3.11); Mn has 6 F at 2.07–2.16 Å; Zn has 6 F at 1.98–2.09 Å; Co has 6 F at 1.96–2.08 Å; Cu has 5 F at 1.82–2.17 Å (uncounted ones from 2.22); Pt has 4 F at 1.98–1.99 Å.
Volume 13.70 Å³/atom. Energy +1.2 meV/atom.
By those neighbours, the K polyhedra share corners, edges and faces with one another and form a three-dimensional network; no two Mn share an anion; the Zn polyhedra share corners with one another and form chains; the Co polyhedra share corners with one another and form isolated groups; no two Cu share an anion; no two Pt share an anion. All the bonds between cations and anions together form a three-dimensional network.

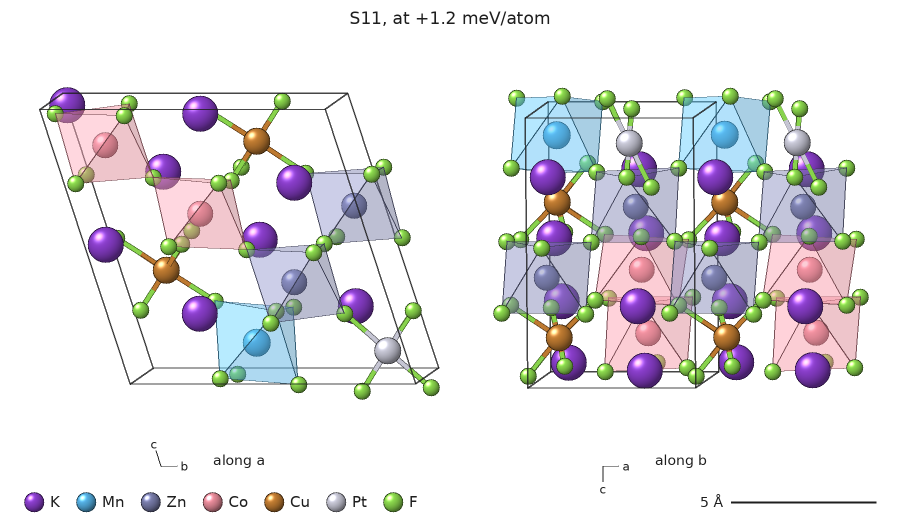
S11, at +1.2 meV/atom, seen along a (left) and along b (right), with its conventional cell outlined. Polyhedra are drawn round Mn, Zn and Co, and the bonds of K are left out.

S12, with 40 atoms in the cell that was calculated:
P1; a 5.822, b 8.014, c 11.836, α 89.8, β 86.1, γ 89.4
K 0.338 0.838 0.630
K 0.766 0.830 0.384
K 0.249 0.830 0.114
K 0.813 0.833 0.872
K 0.777 0.330 0.373
K 0.345 0.342 0.633
K 0.815 0.335 0.876
K 0.264 0.331 0.117
Mn 0.773 0.585 0.124
Zn 0.838 0.086 0.637
Zn 0.271 0.586 0.374
Co 0.310 0.085 0.874
Co 0.313 0.584 0.874
Cu 0.827 0.583 0.631
Cu 0.751 0.082 0.115
Pt 0.273 0.085 0.376
F 0.588 0.599 0.751
F 0.509 0.611 0.249
F 0.023 0.588 0.253
F 0.567 0.071 0.752
F 0.907 0.065 0.244
F 0.097 0.593 0.751
F 0.059 0.076 0.757
F 0.414 0.066 0.221
F 0.821 0.346 0.646
F 0.297 0.331 0.356
F 0.751 0.327 0.130
F 0.320 0.335 0.863
F 0.243 0.840 0.394
F 0.840 0.822 0.622
F 0.309 0.834 0.883
F 0.766 0.839 0.099
F 0.562 0.096 0.989
F 0.063 0.098 0.996
F 0.504 0.582 0.490
F 0.014 0.560 0.492
F 0.044 0.572 0.998
F 0.536 0.573 0.997
F 0.137 0.105 0.534
F 0.650 0.093 0.513
K has 8 to 12 F at 2.52–3.04 Å (uncounted ones from 3.07); Mn has 6 F at 2.06–2.18 Å; Zn has 6 F at 1.89–2.12 Å; Co has 6 F at 1.97–2.09 Å; Cu has 4 or 5 F at 1.83–2.19 Å (uncounted ones from 2.22); Pt has 4 F at 1.96–1.99 Å.
Volume 13.77 Å³/atom. Energy +1.3 meV/atom.
By those neighbours, the K polyhedra share corners, edges and faces with one another and form a three-dimensional network; no two Mn share an anion; no two Zn share an anion; the Co polyhedra share corners with one another and form chains; no two Cu share an anion; no two Pt share an anion. All the bonds between cations and anions together form a three-dimensional network.

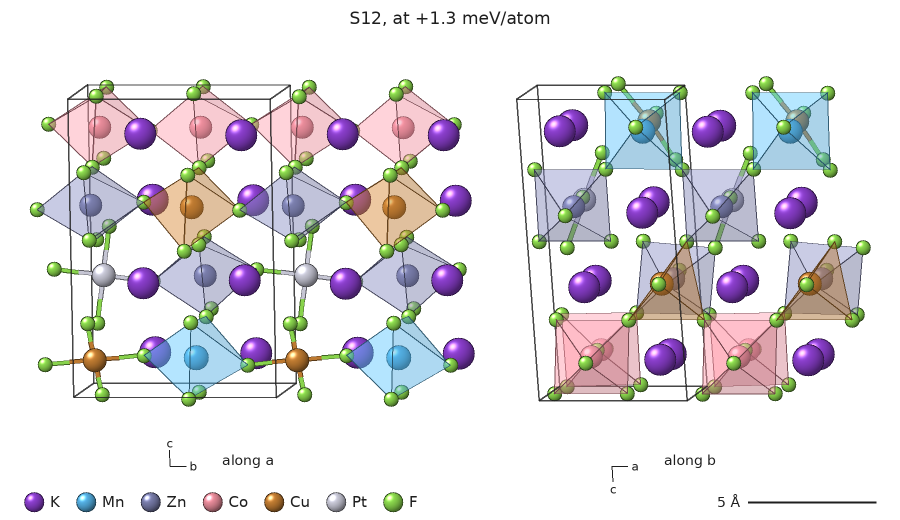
S12, at +1.3 meV/atom, seen along a (left) and along b (right), with its conventional cell outlined. Polyhedra are drawn round Mn, Zn, Co and Cu where four to nine neighbours enclose it, and the bonds of K are left out.

S13, with 40 atoms in the cell that was calculated:
P1; a 5.810, b 9.940, c 10.065, α 101.0, β 105.4, γ 90.6
K 0.047 0.833 0.338
K 0.637 0.710 0.576
K 0.730 0.093 0.817
K 0.379 0.973 0.068
K 0.519 0.329 0.327
K 0.167 0.210 0.581
K 0.261 0.586 0.817
K 0.849 0.463 0.062
Mn 0.825 0.774 0.951
Zn 0.699 0.398 0.689
Zn 0.198 0.901 0.704
Co 0.449 0.648 0.201
Co 0.075 0.525 0.448
Cu 0.615 0.013 0.460
Cu 0.283 0.286 0.936
Pt 0.950 0.151 0.201
F 0.876 0.072 0.352
F 0.655 0.206 0.572
F 0.146 0.733 0.093
F 0.563 0.822 0.347
F 0.376 0.960 0.582
F 0.760 0.565 0.311
F 0.519 0.342 0.812
F 0.335 0.476 0.053
F 0.879 0.959 0.591
F 0.241 0.094 0.823
F 0.027 0.228 0.049
F 0.506 0.835 0.822
F 0.265 0.586 0.326
F 0.123 0.712 0.574
F 0.527 0.233 0.067
F 0.054 0.328 0.337
F 0.882 0.460 0.565
F 0.376 0.066 0.326
F 0.025 0.840 0.831
F 0.848 0.975 0.065
F 0.389 0.467 0.572
F 0.774 0.584 0.819
F 0.631 0.709 0.076
F 0.016 0.341 0.807
K has 9 to 12 F at 2.56–3.12 Å (uncounted ones from 3.10); Mn has 6 F at 2.06–2.13 Å; Zn has 6 F at 1.96–2.07 Å; Co has 6 F at 2.01–2.12 Å; Cu has 4 F at 1.82–2.01 Å; Pt has 4 F at 1.97–1.99 Å.
Volume 13.73 Å³/atom. Energy +1.3 meV/atom.
By those neighbours, the K polyhedra share corners, edges and faces with one another and form a three-dimensional network; no two Mn share an anion; no two Zn share an anion; the Co polyhedra share corners with one another and form chains; no two Cu share an anion; no two Pt share an anion. All the bonds between cations and anions together form a three-dimensional network.

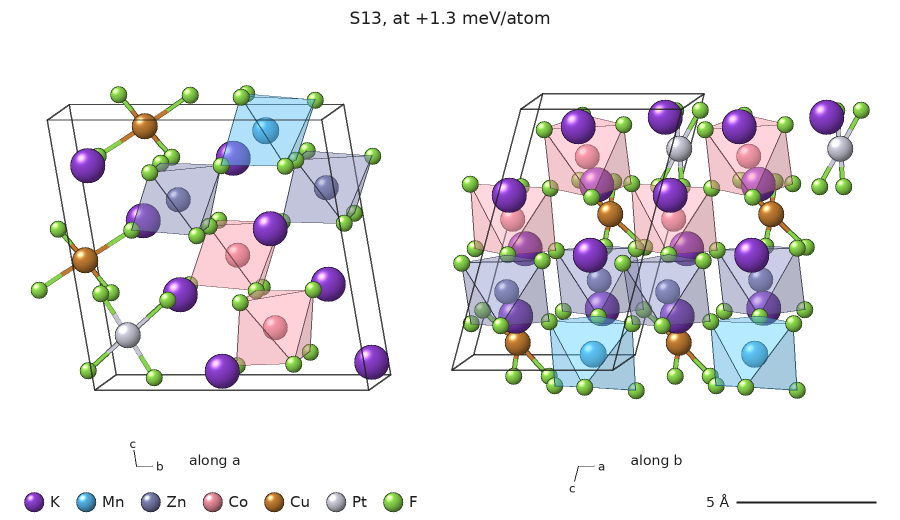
S13, at +1.3 meV/atom, seen along a (left) and along b (right), with its conventional cell outlined. Polyhedra are drawn round Mn, Zn and Co, and the bonds of K are left out.

S14, with 40 atoms in the cell that was calculated:
P1; a 5.818, b 9.926, c 10.045, α 101.0, β 105.1, γ 90.3
K 0.045 0.838 0.336
K 0.636 0.711 0.572
K 0.726 0.090 0.815
K 0.379 0.972 0.072
K 0.524 0.331 0.323
K 0.178 0.215 0.583
K 0.267 0.588 0.820
K 0.857 0.459 0.064
Mn 0.826 0.773 0.950
Zn 0.704 0.399 0.689
Zn 0.199 0.902 0.704
Co 0.452 0.649 0.201
Co 0.079 0.527 0.448
Cu 0.618 0.016 0.461
Cu 0.286 0.285 0.936
Pt 0.953 0.151 0.202
F 0.882 0.085 0.361
F 0.660 0.204 0.582
F 0.146 0.728 0.089
F 0.564 0.829 0.336
F 0.375 0.954 0.578
F 0.764 0.572 0.314
F 0.525 0.350 0.817
F 0.338 0.469 0.064
F 0.877 0.953 0.587
F 0.241 0.099 0.813
F 0.026 0.215 0.042
F 0.507 0.841 0.826
F 0.272 0.597 0.333
F 0.124 0.709 0.582
F 0.529 0.224 0.061
F 0.056 0.338 0.319
F 0.886 0.450 0.558
F 0.381 0.077 0.332
F 0.026 0.852 0.837
F 0.850 0.966 0.084
F 0.392 0.463 0.568
F 0.778 0.590 0.808
F 0.628 0.698 0.067
F 0.022 0.348 0.812
K has 9 to 12 F at 2.54–3.11 Å (uncounted ones from 3.10); Mn has 6 F at 2.06–2.13 Å; Zn has 6 F at 1.96–2.08 Å; Co has 6 F at 2.01–2.11 Å; Cu has 4 F at 1.82–2.00 Å; Pt has 4 F at 1.97–1.99 Å.
Volume 13.72 Å³/atom. Energy +1.3 meV/atom.

S147, with 40 atoms in the cell that was calculated:
P1; a 5.852, b 7.971, c 11.928, α 89.7, β 83.6, γ 89.4
K 0.351 0.765 0.631
K 0.804 0.754 0.371
K 0.248 0.237 0.119
K 0.800 0.244 0.873
K 0.793 0.248 0.378
K 0.342 0.253 0.626
K 0.800 0.758 0.877
K 0.257 0.750 0.124
Mn 0.300 0.501 0.875
Zn 0.300 0.001 0.875
Zn 0.754 0.501 0.115
Co 0.846 0.501 0.634
Co 0.299 0.001 0.375
Cu 0.835 0.999 0.632
Cu 0.765 0.003 0.117
Pt 0.299 0.501 0.374
F 0.578 0.028 0.746
F 0.929 0.491 0.239
F 0.065 0.002 0.265
F 0.570 0.472 0.749
F 0.546 0.041 0.246
F 0.055 0.494 0.756
F 0.086 0.007 0.757
F 0.445 0.472 0.218
F 0.812 0.761 0.651
F 0.342 0.745 0.350
F 0.787 0.240 0.098
F 0.274 0.246 0.891
F 0.255 0.257 0.398
F 0.862 0.238 0.615
F 0.326 0.756 0.858
F 0.737 0.765 0.134
F 0.546 0.508 0.994
F 0.022 0.975 0.003
F 0.664 0.510 0.511
F 0.052 0.961 0.503
F 0.029 0.530 0.001
F 0.515 0.995 0.992
F 0.152 0.531 0.531
F 0.532 0.001 0.485
K has 8 to 12 F at 2.57–3.15 Å (uncounted ones from 3.14); Mn has 6 F at 2.05–2.13 Å; Zn has 6 F at 1.89–2.12 Å; Co has 6 F at 1.91–2.11 Å; Cu has 5 F at 1.91–2.21 Å; Pt has 4 F at 1.98 Å.
Volume 13.82 Å³/atom. Energy +3.0 meV/atom.
By those neighbours, the K polyhedra share corners, edges and faces with one another and form a three-dimensional network; no two Mn share an anion; no two Zn share an anion; no two Co share an anion; no two Cu share an anion; no two Pt share an anion. All the bonds between cations and anions together form a three-dimensional network.

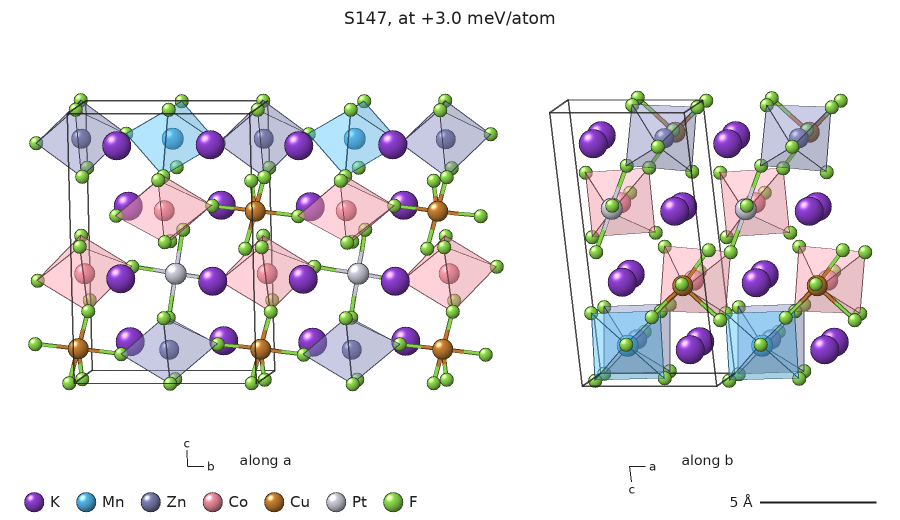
S147, at +3.0 meV/atom, seen along a (left) and along b (right), with its conventional cell outlined. Polyhedra are drawn round Mn, Zn and Co, and the bonds of K are left out.

S343, with 40 atoms in the cell that was calculated:
C2; a 19.435, b 5.751, c 9.993, α 90.0, β 101.5, γ 90.0
K 4c 0.192 0.785 0.058
K 4c 0.430 0.273 0.327
K 4c 0.065 0.342 0.181
K 4c 0.191 0.306 0.564
Mn 2b 0.000 0.295 0.500
Zn 4c 0.247 0.300 0.249
Co 4c 0.126 0.813 0.373
Cu 4c 0.130 0.272 0.868
Pt 2a 0.000 0.893 0.000
F 4c 0.063 0.450 0.925
F 4c 0.192 0.560 0.807
F 4c 0.195 0.063 0.811
F 4c 0.080 0.924 0.907
F 4c 0.186 0.283 0.058
F 4c 0.426 0.782 0.320
F 4c 0.069 0.870 0.175
F 4c 0.061 0.044 0.430
F 4c 0.188 0.066 0.323
F 4c 0.185 0.562 0.306
F 4c 0.060 0.559 0.422
F 4c 0.188 0.806 0.561
K has 8 to 12 F at 2.46–3.04 Å (uncounted ones from 2.99); Mn has 6 F at 2.07–2.15 Å; Zn has 6 F at 1.97–2.08 Å; Co has 6 F at 1.99–2.09 Å; Cu has 4 F at 1.83–1.99 Å; Pt has 4 F at 1.97–1.99 Å.
Volume 13.68 Å³/atom. Energy +4.9 meV/atom.
By those neighbours, the K polyhedra share corners, edges and faces with one another and form a three-dimensional network; no two Mn share an anion; no two Zn share an anion; no two Co share an anion; no two Cu share an anion; no two Pt share an anion. All the bonds between cations and anions together form a three-dimensional network.

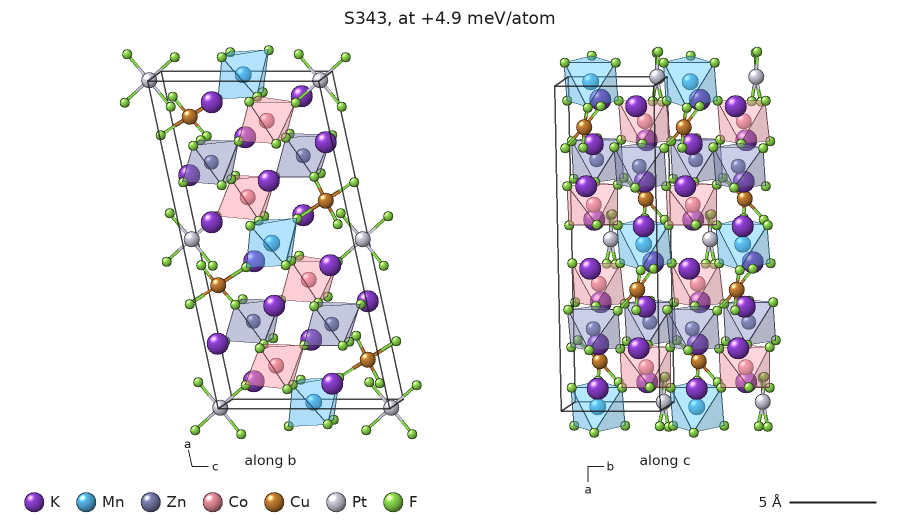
S343, at +4.9 meV/atom, seen along b (left) and along c (right), with its conventional cell outlined. Polyhedra are drawn round Mn, Zn and Co, and the bonds of K are left out.

S400, with 40 atoms in the cell that was calculated:
P1; a 7.957, b 8.044, c 10.258, α 66.9, β 67.2, γ 90.0
K 0.268 0.756 0.988
K 0.486 0.984 0.514
K 0.266 0.249 0.986
K 0.492 0.506 0.512
K 0.748 0.765 0.986
K 0.996 0.981 0.512
K 0.744 0.256 0.988
K 0.001 0.502 0.514
Mn 0.874 0.374 0.251
Zn 0.371 0.371 0.257
Zn 0.113 0.613 0.773
Co 0.126 0.125 0.749
Co 0.879 0.879 0.242
Cu 0.638 0.138 0.724
Cu 0.625 0.625 0.751
Pt 0.376 0.876 0.248
F 0.251 0.251 0.498
F 0.000 0.999 0.002
F 0.622 0.933 0.245
F 0.624 0.864 0.737
F 0.322 0.117 0.252
F 0.385 0.142 0.730
F 0.224 0.724 0.552
F 0.998 0.498 0.004
F 0.613 0.321 0.261
F 0.639 0.399 0.737
F 0.427 0.632 0.251
F 0.374 0.609 0.768
F 0.750 0.249 0.502
F 0.530 0.031 0.939
F 0.133 0.822 0.246
F 0.124 0.870 0.767
F 0.927 0.122 0.243
F 0.885 0.127 0.731
F 0.761 0.762 0.476
F 0.488 0.487 0.025
F 0.126 0.418 0.261
F 0.109 0.362 0.767
F 0.830 0.635 0.243
F 0.858 0.623 0.768
K has 10 or 11 F at 2.70–3.26 Å (uncounted ones from 3.27); Mn has 6 F at 2.08–2.14 Å; Zn has 6 F at 1.89–2.11 Å; Co has 6 F at 1.99–2.16 Å; Cu has 4 or 6 F at 1.83–2.16 Å; Pt has 4 F at 1.99–2.00 Å.
Volume 13.70 Å³/atom. Energy +5.3 meV/atom.
By those neighbours, the K polyhedra share corners, edges and faces with one another and form a three-dimensional network; no two Mn share an anion; no two Zn share an anion; the Co polyhedra share corners with one another and form isolated groups; the Cu polyhedra share corners with one another and form chains; no two Pt share an anion. All the bonds between cations and anions together form a three-dimensional network.

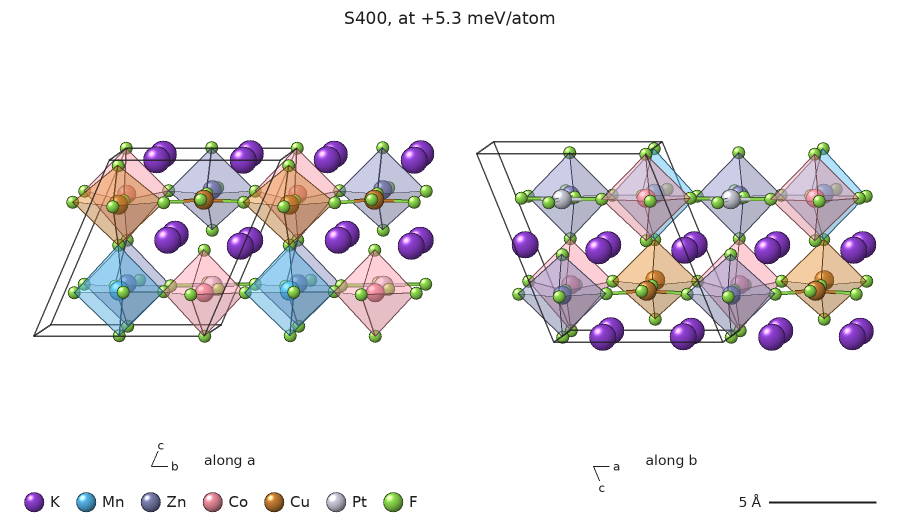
S400, at +5.3 meV/atom, seen along a (left) and along b (right), with its conventional cell outlined. Polyhedra are drawn round Mn, Zn, Co and Cu where four to nine neighbours enclose it, and the bonds of K are left out.

S416, with 40 atoms in the cell that was calculated:
P2; a 8.009, b 5.792, c 11.883, α 90.0, β 90.3, γ 90.0
K 2e 0.747 0.049 0.759
K 2e 0.754 0.432 0.506
K 2e 0.247 0.557 0.002
K 2e 0.242 0.055 0.766
Mn 1b 0.000 0.953 0.500
Zn 2e 0.498 0.548 0.761
Co 1c 0.500 0.049 0.000
Co 1a 0.000 0.055 0.000
Cu 2e 0.001 0.532 0.758
Pt 1d 0.500 0.881 0.500
F 2e 0.992 0.821 0.877
F 2e 0.509 0.345 0.365
F 2e 0.994 0.204 0.377
F 2e 0.508 0.788 0.883
F 2e 0.976 0.703 0.377
F 2e 0.510 0.296 0.879
F 2e 0.989 0.312 0.880
F 2e 0.520 0.856 0.335
F 2e 0.761 0.544 0.750
F 2e 0.743 0.901 0.525
F 2e 0.251 0.057 0.993
F 2e 0.760 0.534 0.226
K has 9 to 12 F at 2.53–3.08 Å (uncounted ones from 3.04); Mn has 6 F at 2.06–2.10 Å; Zn has 6 F at 1.90–2.12 Å; Co has 6 F at 1.99–2.07 Å; Cu has 5 F at 1.89–2.20 Å; Pt has 4 F at 1.97–1.98 Å.
Volume 13.78 Å³/atom. Energy +5.5 meV/atom.
By those neighbours, the K polyhedra share corners, edges and faces with one another and form a three-dimensional network; no two Mn share an anion; no two Zn share an anion; the Co polyhedra share corners with one another and form chains; no two Cu share an anion; no two Pt share an anion. All the bonds between cations and anions together form a three-dimensional network.

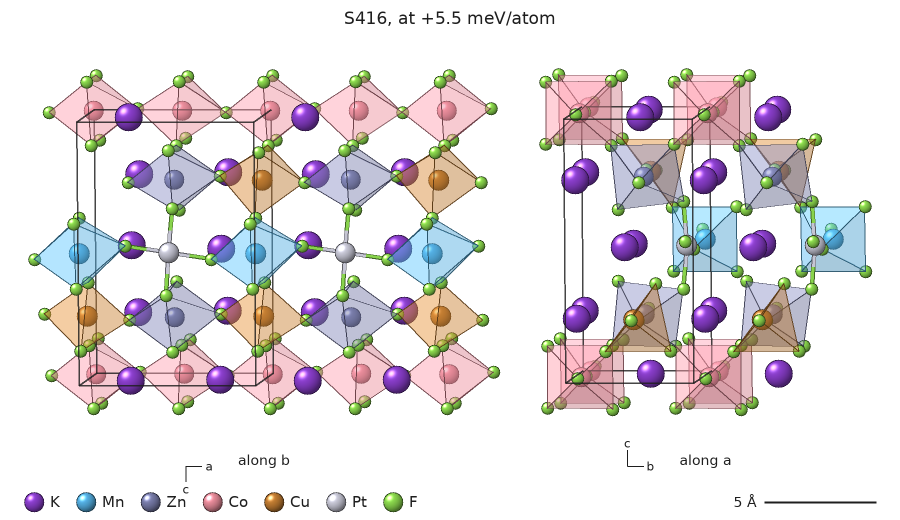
S416, at +5.5 meV/atom, seen along b (left) and along a (right), with its conventional cell outlined. Polyhedra are drawn round Mn, Zn, Co and Cu, and the bonds of K are left out.

S492, with 40 atoms in the cell that was calculated:
P1; a 5.837, b 8.077, c 12.616, α 71.4, β 83.0, γ 89.5
K 0.928 0.258 0.997
K 0.499 0.869 0.749
K 0.056 0.502 0.504
K 0.494 0.122 0.246
K 0.926 0.750 0.986
K 0.499 0.380 0.750
K 0.055 0.989 0.516
K 0.513 0.630 0.249
Mn 0.553 0.243 0.511
Zn 0.430 0.007 0.986
Zn 0.999 0.624 0.748
Co 0.991 0.123 0.755
Co 0.437 0.508 0.986
Cu 0.542 0.746 0.507
Cu 0.007 0.874 0.251
Pt 0.002 0.375 0.250
F 0.202 0.061 0.878
F 0.722 0.563 0.867
F 0.265 0.182 0.634
F 0.762 0.180 0.641
F 0.447 0.765 0.981
F 0.002 0.374 0.752
F 0.377 0.308 0.381
F 0.732 0.817 0.366
F 0.127 0.470 0.089
F 0.624 0.447 0.107
F 0.542 0.978 0.514
F 0.054 0.597 0.277
F 0.228 0.569 0.862
F 0.719 0.064 0.880
F 0.286 0.685 0.626
F 0.799 0.685 0.626
F 0.436 0.252 0.988
F 0.996 0.873 0.752
F 0.203 0.841 0.366
F 0.878 0.280 0.412
F 0.289 0.928 0.141
F 0.813 0.906 0.137
F 0.543 0.509 0.508
F 0.951 0.151 0.224
K has 8 to 12 F at 2.57–3.15 Å (uncounted ones from 3.10); Mn has 6 F at 1.96–2.14 Å; Zn has 5 or 6 F at 1.93–2.08 Å; Co has 6 F at 1.92–2.06 Å; Cu has 5 or 6 F at 1.89–2.19 Å; Pt has 4 F at 1.97–1.98 Å.
Volume 13.98 Å³/atom. Energy +6.1 meV/atom.
By those neighbours, the K polyhedra share corners, edges and faces with one another and form a three-dimensional network; no two Mn share an anion; no two Zn share an anion; no two Co share an anion; the Cu polyhedra share corners with one another and form isolated groups; no two Pt share an anion. All the bonds between cations and anions together form a three-dimensional network.

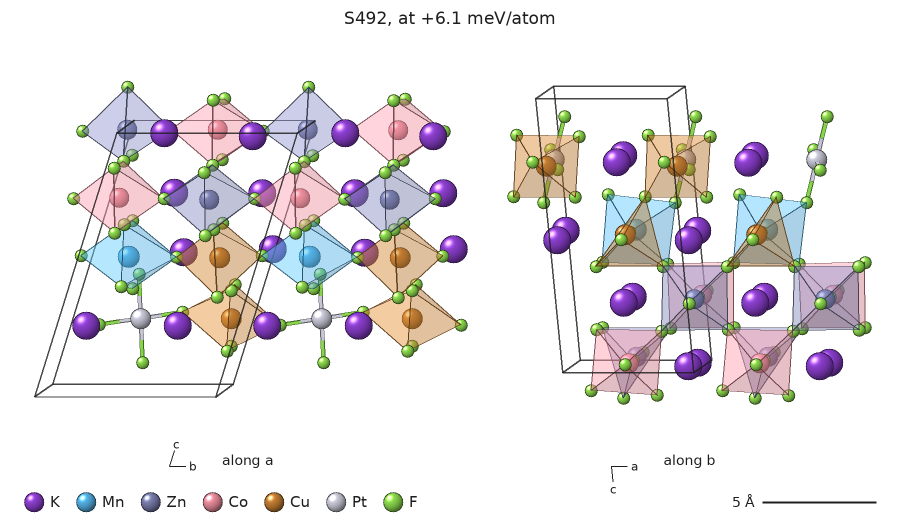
S492, at +6.1 meV/atom, seen along a (left) and along b (right), with its conventional cell outlined. Polyhedra are drawn round Mn, Zn, Co and Cu, and the bonds of K are left out.

S931, with 40 atoms in the cell that was calculated:
P1; a 7.165, b 8.999, c 9.284, α 79.1, β 72.7, γ 75.7
K 0.751 0.130 0.119
K 0.014 0.500 0.997
K 0.228 0.392 0.371
K 0.479 0.752 0.247
K 0.753 0.613 0.637
K 0.992 0.998 0.497
K 0.263 0.862 0.878
K 0.516 0.251 0.757
Mn 0.248 0.126 0.127
Zn 0.010 0.240 0.752
Zn 0.750 0.874 0.871
Co 0.973 0.757 0.237
Co 0.500 0.007 0.497
Cu 0.750 0.375 0.375
Cu 0.513 0.495 0.016
Pt 0.259 0.623 0.621
F 0.985 0.261 0.246
F 0.786 0.362 0.887
F 0.884 0.810 0.044
F 0.848 0.559 0.305
F 0.596 0.449 0.196
F 0.639 0.686 0.942
F 0.516 0.493 0.517
F 0.232 0.630 0.130
F 0.350 0.069 0.328
F 0.378 0.811 0.564
F 0.046 0.712 0.425
F 0.108 0.944 0.179
F 0.004 0.748 0.734
F 0.715 0.894 0.345
F 0.894 0.308 0.571
F 0.883 0.053 0.807
F 0.632 0.933 0.680
F 0.635 0.196 0.440
F 0.508 0.995 0.000
F 0.264 0.121 0.633
F 0.423 0.538 0.845
F 0.389 0.308 0.076
F 0.144 0.188 0.928
F 0.141 0.436 0.681
K has 11 or 12 F at 2.62–3.19 Å; Mn has 6 F at 2.03–2.14 Å; Zn has 6 F at 1.95–2.11 Å; Co has 6 F at 1.90–2.11 Å; Cu has 5 or 6 F at 1.82–2.17 Å (uncounted ones from 2.27); Pt has 4 F at 1.98–2.00 Å.
Volume 13.74 Å³/atom. Energy +13.0 meV/atom.
By those neighbours, the K polyhedra share corners and faces with one another and form a three-dimensional network; no two Mn share an anion; the Zn polyhedra share corners with one another and form isolated groups; the Co polyhedra share corners with one another and form isolated groups; the Cu polyhedra share corners with one another and form isolated groups; no two Pt share an anion. All the bonds between cations and anions together form a three-dimensional network.

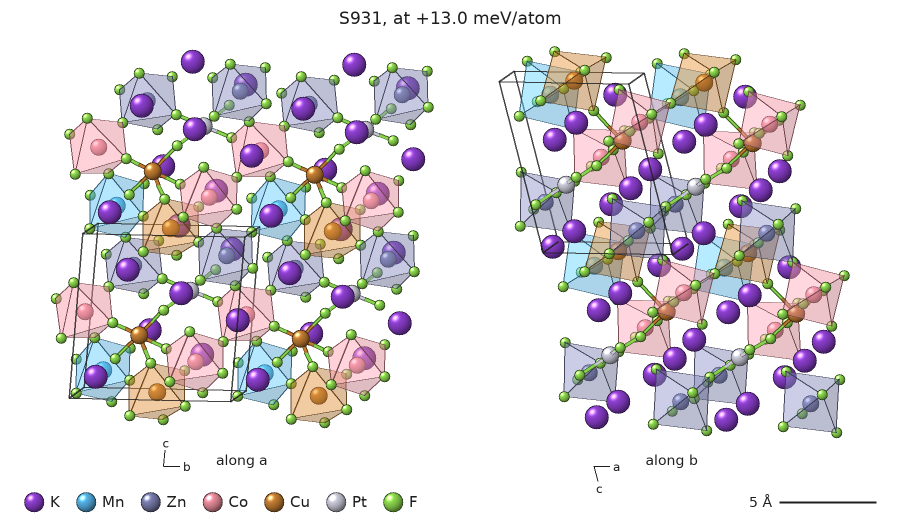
S931, at +13.0 meV/atom, seen along a (left) and along b (right), with its conventional cell outlined. Polyhedra are drawn round Mn, Zn, Co and Cu where four to nine neighbours enclose it, and the bonds of K are left out.

S1179, with 40 atoms in the cell that was calculated:
P1; a 8.170, b 9.121, c 9.158, α 66.6, β 90.0, γ 63.4
K 0.187 0.126 0.241
K 0.318 0.866 0.759
K 0.929 0.632 0.242
K 0.059 0.374 0.758
K 0.687 0.126 0.241
K 0.816 0.866 0.760
K 0.438 0.632 0.242
K 0.566 0.374 0.758
Mn 0.381 0.238 0.504
Zn 0.252 0.496 0.008
Zn 0.751 0.498 0.004
Co 0.870 0.260 0.498
Co 0.998 0.004 0.991
Cu 0.499 0.002 0.996
Cu 0.626 0.748 0.500
Pt 0.124 0.752 0.500
F 0.242 0.005 0.991
F 0.992 0.017 0.495
F 0.315 0.370 0.251
F 0.393 0.751 0.498
F 0.126 0.749 0.999
F 0.446 0.109 0.763
F 0.003 0.495 0.009
F 0.743 0.512 0.493
F 0.063 0.877 0.236
F 0.121 0.250 0.503
F 0.876 0.248 0.006
F 0.186 0.625 0.764
F 0.754 0.003 0.993
F 0.508 0.985 0.502
F 0.809 0.381 0.251
F 0.856 0.751 0.495
F 0.627 0.746 0.001
F 0.931 0.136 0.745
F 0.501 0.496 0.007
F 0.258 0.484 0.513
F 0.553 0.892 0.225
F 0.628 0.251 0.502
F 0.372 0.257 0.993
F 0.694 0.614 0.764
K has 12 F at 2.81–3.05 Å; Mn has 6 F at 2.04–2.12 Å; Zn has 6 F at 1.98–2.05 Å; Co has 6 F at 2.00–2.05 Å; Cu has 6 F at 1.88–2.26 Å; Pt has 6 F at 2.13–2.19 Å.
Volume 13.67 Å³/atom. Energy +15.1 meV/atom.
By those neighbours, the K polyhedra share corners and faces with one another and form a three-dimensional network; no two Mn share an anion; the Zn polyhedra share corners with one another and form chains; the Co polyhedra share corners with one another and form isolated groups; the Cu polyhedra share corners with one another and form isolated groups; no two Pt share an anion. All the bonds between cations and anions together form a three-dimensional network.

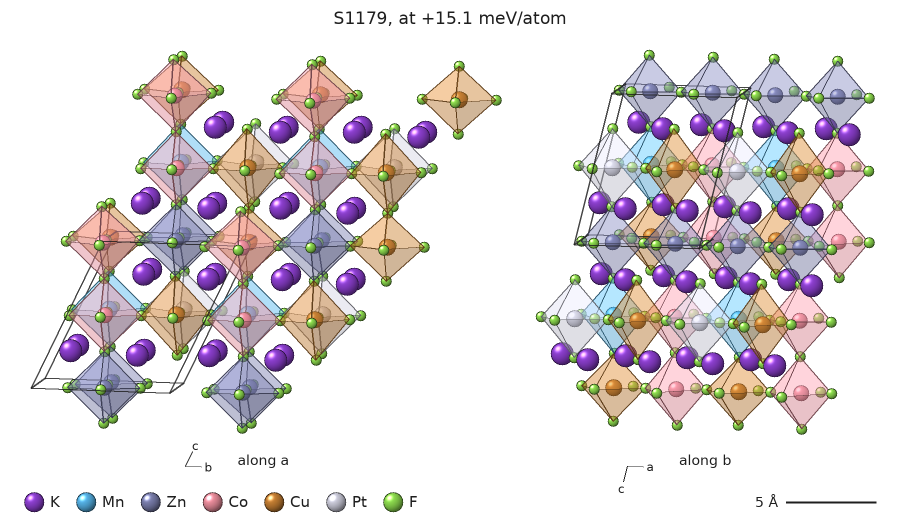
S1179, at +15.1 meV/atom, seen along a (left) and along b (right), with its conventional cell outlined. Polyhedra are drawn round Mn, Zn, Co, Cu and Pt, and the bonds of K are left out.

The lowest state's formation energy from the elements is -2.555 eV per atom. It lies at +51.6 meV/atom against the lowest mixture of the competing phases that were tried. At 0 K in this potential, K8MnZn2Co2Cu2PtF24 is unstable against decomposition into KMnF4, KCoF3, K2MnF5, KCuF3, K2PtF6, KZnF3 and Pt. In this potential, at 100 and 200 K K8MnZn2Co2Cu2PtF24 is unstable, and would split into K2MnF5, K2PtF6, KCoF3, KCuF3, KMnF4, KZnF3 and Pt; at 300, 450, 600, 750 and 900 K it is unstable, and would split into K2PtF6, K4Mn3F12, KCoF3, KCuF3, KZnF3 and Pt.
